# The statistical mechanics of K6CaPbSe4O12F2

The nominal charges in K6CaPbSe4O12F2 are K +1, Ca +2, Pb +2, Se +4, O -2 and F -1. This works out the orderings within each of its polymorphs, which polymorph is lowest at each temperature, and whether it would split into other compounds. These energies come from a learned interatomic potential, not from DFT, and are for static structures at zero pressure. Heights are in meV per atom above the lowest state that the search found. A structure is given by its space group, its conventional cell in Å and degrees, and one atom of each site, with its Wyckoff position and fractional coordinates. Wave vectors and meshes refer to the primitive cell that was calculated, which isn't always the one printed. An atom's neighbours are those within 1.2 times the distance of its nearest, with each distance scaled by the two atoms' covalent radii, and any within the sum of those radii.

## Exchanges

The energy in eV to exchange two atoms and relax, from the cheapest to the dearest exchange tried:
In S1, in a cell of 52 atoms: O with F, 2.11 to 3.70; K with Ca, 0.37 to 1.64; K with Se, 4.79 to 11.68; K with Pb, 0.07 to 0.74; Ca with Se, 5.13 to 11.13; Ca with Pb, 0.61 to 0.83; Se with Pb, 3.13 to 7.53.
In S67, in a cell of 52 atoms: O with F, 2.33 to 3.62; K with Ca, 0.61 to 1.13; K with Se, 0.98 to 10.42; K with Pb, 0.29 to 0.57; Ca with Se, 4.75 to 8.97; Ca with Pb, 0.99 to 1.15; Se with Pb, 2.42 to 7.40.
In S128, in a cell of 52 atoms: O with F, 1.91 to 3.65; K with Ca, 0.12 to 1.18; K with Se, 4.25 to 9.28; K with Pb, 0.18 to 0.56; Ca with Se, 5.13 to 12.20; Ca with Pb, 0.87 to 1.04; Se with Pb, 3.85 to 7.78.
In S2754, in a cell of 52 atoms: O with F, 1.65 to 3.13; K with Ca, -0.28 to 0.33; K with Se, 1.96 to 8.41; K with Pb, -0.10 to 0.40; Ca with Se, 3.78 to 7.38; Ca with Pb, -0.58 to -0.47; Se with Pb, 1.31 to 6.61.

## Framework F1

Framework F1 was taken from state S1. In its cell of 52 atoms, K, Ca and Pb share sites, which gives 10920 arrangements. With the shared sites taken as alike it has space group P-1, and 2 symmetry operations map the cell on itself. 1409 distinct ones were relaxed. A lattice cluster expansion proposed most of them, by importance sampling, but every energy is the potential's own. In 1 the atoms left the framework as they relaxed.

At 900 K, kT = 0.07756 eV. For F1, the 10 largest terms g exp(−ΔE/kT), with ΔE in eV for the cell of 52 atoms above its lowest ordering, and g the number of arrangements that an ordering stands for:
2 × exp(−0.0010/0.07756) = 1.975
1 × exp(−0.0000/0.07756) = 1
1 × exp(−0.0006/0.07756) = 0.9927
2 × exp(−0.1540/0.07756) = 0.2745
2 × exp(−0.1552/0.07756) = 0.2703
2 × exp(−0.1827/0.07756) = 0.1897
2 × exp(−0.1827/0.07756) = 0.1897
2 × exp(−0.1828/0.07756) = 0.1893
1.655 × exp(−0.1827/0.07756) = 0.157
2 × exp(−0.1982/0.07756) = 0.1554
The other 1399 orderings add 1.574.
Z = 6.967, so F = −kT ln Z = -0.1506 eV for the cell, or -2.90 meV/atom. The mean ΔE is 0.1068 eV, so S = ln Z + ⟨ΔE⟩/kT = 1.941 + 1.378 = 3.319 k for the cell, against ln 10920 = 9.298 k for a random arrangement.

The lowest ordering of F1:
P1; a 7.324, b 8.778, c 14.687, α 77.0, β 80.9, γ 75.3
K 0.508 0.999 0.993
K 0.654 0.317 0.587
K 0.012 0.019 0.733
K 0.198 0.316 0.820
K 0.516 0.984 0.743
K 0.362 0.665 0.896
K 0.511 0.997 0.492
K 0.372 0.676 0.393
K 0.666 0.332 0.083
K 0.025 0.978 0.243
K 0.827 0.680 0.160
K 0.520 0.012 0.241
Ca 0.010 0.000 0.988
Ca 0.013 0.997 0.489
Pb 0.832 0.654 0.665
Pb 0.197 0.343 0.312
Se 0.857 0.671 0.913
Se 0.170 0.341 0.562
Se 0.330 0.664 0.650
Se 0.691 0.344 0.829
Se 0.169 0.329 0.067
Se 0.334 0.657 0.149
Se 0.701 0.329 0.331
Se 0.859 0.649 0.418
O 0.045 0.224 0.533
O 0.294 0.218 0.647
O 0.341 0.353 0.978
O 0.733 0.707 0.819
O 0.167 0.637 0.743
O 0.884 0.856 0.912
O 0.606 0.206 0.799
O 0.844 0.242 0.908
O 0.847 0.385 0.730
O 0.234 0.845 0.588
O 0.685 0.645 0.002
O 0.498 0.708 0.700
O 0.129 0.149 0.064
O 0.295 0.280 0.161
O 0.341 0.359 0.470
O 0.730 0.768 0.334
O 0.178 0.613 0.247
O 0.982 0.769 0.445
O 0.531 0.299 0.275
O 0.790 0.142 0.388
O 0.867 0.359 0.239
O 0.181 0.760 0.070
O 0.691 0.631 0.512
O 0.417 0.796 0.180
F 0.250 0.993 0.874
F 0.775 0.995 0.605
F 0.253 0.000 0.374
F 0.774 0.003 0.104
K has 6 to 9 O/F at 2.51–3.27 Å (uncounted ones from 3.36); Ca has 6 O/F at 2.23–2.33 Å; Pb has 4 or 5 O at 2.32–2.76 Å (uncounted ones from 2.83); Se has 3 O at 1.67–1.73 Å.
Volume 17.01 Å³/atom. Energy 0.0 meV/atom.

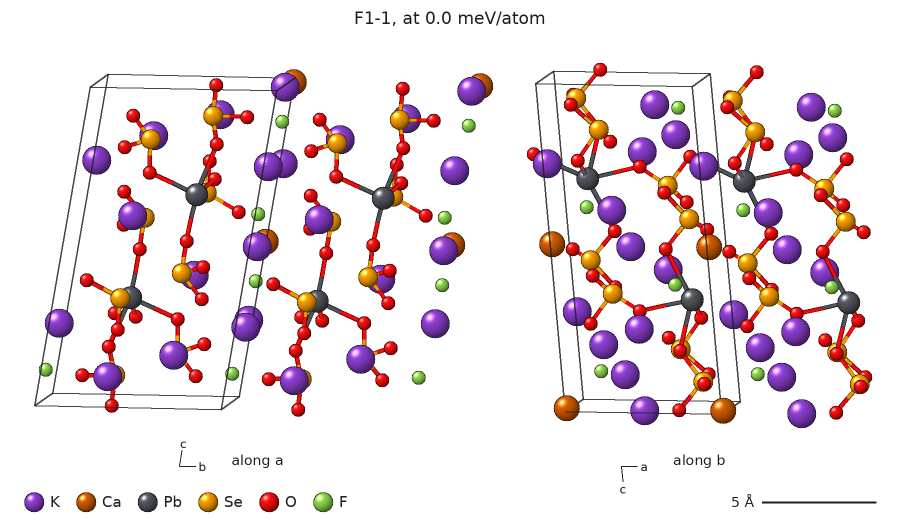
F1-1, at 0.0 meV/atom, seen along a (left) and along b (right), with its conventional cell outlined. The bonds of K and Ca are left out.

The special quasirandom structure of F1, relaxed:
P1; a 7.473, b 8.655, c 15.076, α 76.7, β 79.0, γ 75.0
K 0.505 0.008 0.977
K 0.679 0.324 0.603
K 0.040 0.024 0.713
K 0.178 0.331 0.818
K 0.506 0.001 0.751
K 0.334 0.692 0.886
K 0.511 0.988 0.525
K 0.393 0.668 0.409
K 0.810 0.657 0.158
K 0.539 0.996 0.251
K 0.001 0.995 0.487
K 0.844 0.677 0.670
Ca 0.620 0.323 0.073
Ca 0.999 0.011 0.992
Pb 0.035 0.937 0.259
Pb 0.203 0.338 0.300
Se 0.837 0.656 0.930
Se 0.197 0.351 0.556
Se 0.342 0.655 0.659
Se 0.678 0.352 0.836
Se 0.179 0.343 0.069
Se 0.335 0.665 0.143
Se 0.715 0.301 0.318
Se 0.876 0.630 0.407
O 0.061 0.243 0.532
O 0.306 0.222 0.641
O 0.356 0.396 0.990
O 0.678 0.762 0.862
O 0.157 0.655 0.744
O 0.880 0.802 0.976
O 0.558 0.231 0.812
O 0.774 0.237 0.931
O 0.860 0.346 0.751
O 0.253 0.788 0.569
O 0.710 0.562 0.022
O 0.467 0.759 0.694
O 0.143 0.185 0.035
O 0.311 0.253 0.157
O 0.372 0.351 0.465
O 0.742 0.731 0.325
O 0.145 0.606 0.214
O 0.023 0.760 0.396
O 0.572 0.329 0.238
O 0.762 0.096 0.354
O 0.918 0.329 0.249
O 0.234 0.806 0.060
O 0.733 0.654 0.505
O 0.393 0.775 0.207
F 0.200 0.011 0.865
F 0.766 0.005 0.624
F 0.217 0.013 0.337
F 0.757 0.054 0.107
K has 6 to 9 O/F at 2.44–3.29 Å (uncounted ones from 3.28); Ca has 6 O/F at 2.20–2.56 Å; Pb has 3 or 4 O/F at 2.25–2.73 Å (uncounted ones from 2.71); Se has 3 O at 1.66–1.73 Å.
Volume 17.45 Å³/atom. Energy +29.8 meV/atom.

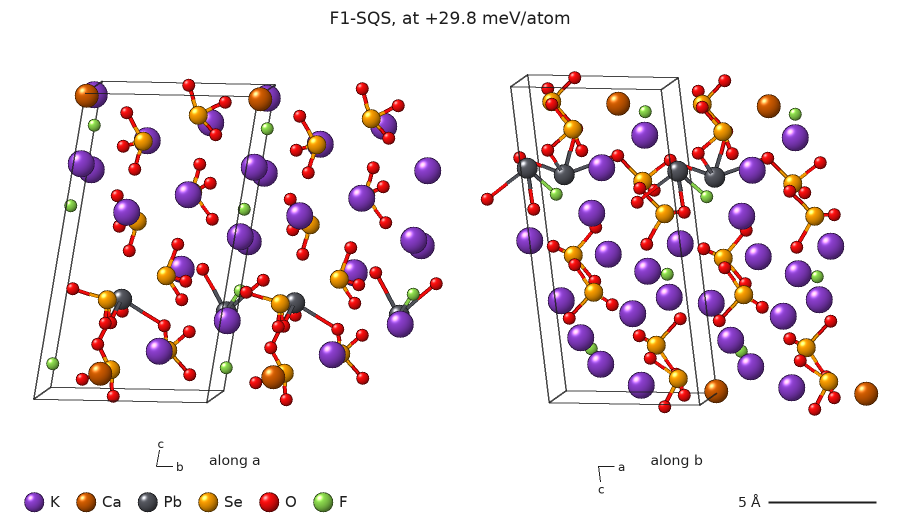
F1-SQS, at +29.8 meV/atom, seen along a (left) and along b (right), with its conventional cell outlined. The bonds of K and Ca are left out.

## Framework F2

Framework F2 was taken from state S67. In its cell of 52 atoms, K, Ca and Pb share sites, which gives 10920 arrangements. With the shared sites taken as alike it has space group P1, and 2 symmetry operations map the cell on itself. 734 distinct ones were relaxed. A lattice cluster expansion proposed most of them, by importance sampling, but every energy is the potential's own.

At 300 K, kT = 0.02585 eV. For F2, the 10 largest terms g exp(−ΔE/kT), with ΔE in eV for the cell of 52 atoms above its lowest ordering, and g the number of arrangements that an ordering stands for:
1 × exp(−0.0000/0.02585) = 1
2 × exp(−0.2260/0.02585) = 0.0003195
2 × exp(−0.2932/0.02585) = 2.376e-05
1 × exp(−0.3416/0.02585) = 1.826e-06
2 × exp(−0.3597/0.02585) = 1.81e-06
2 × exp(−0.3635/0.02585) = 1.566e-06
2 × exp(−0.3785/0.02585) = 8.757e-07
2 × exp(−0.3788/0.02585) = 8.652e-07
1.201 × exp(−0.3776/0.02585) = 5.451e-07
2 × exp(−0.4064/0.02585) = 2.974e-07
The other 724 orderings add 3.431e-07.
Z = 1, so F = −kT ln Z = 0.0000 eV for the cell, or 0.00 meV/atom. The mean ΔE is 0.0001 eV, so S = ln Z + ⟨ΔE⟩/kT = 0.000 + 0.003 = 0.004 k for the cell, against ln 10920 = 9.298 k for a random arrangement.

At 900 K, kT = 0.07756 eV. For F2, the 10 largest terms g exp(−ΔE/kT), with ΔE in eV for the cell of 52 atoms above its lowest ordering, and g the number of arrangements that an ordering stands for:
1 × exp(−0.0000/0.07756) = 1
2 × exp(−0.2260/0.07756) = 0.1085
2 × exp(−0.2932/0.07756) = 0.04564
2 × exp(−0.3597/0.07756) = 0.01935
2 × exp(−0.3635/0.07756) = 0.01843
2 × exp(−0.3785/0.07756) = 0.01519
2 × exp(−0.3788/0.07756) = 0.01513
1 × exp(−0.3416/0.07756) = 0.01222
2 × exp(−0.4064/0.07756) = 0.0106
2 × exp(−0.4076/0.07756) = 0.01043
The other 724 orderings add 0.04779.
Z = 1.303, so F = −kT ln Z = -0.0205 eV for the cell, or -0.40 meV/atom. The mean ΔE is 0.0783 eV, so S = ln Z + ⟨ΔE⟩/kT = 0.265 + 1.009 = 1.274 k for the cell, against ln 10920 = 9.298 k for a random arrangement.

For F2 against temperature: the mean energy and the free energy of the arrangements (meV/atom above the lowest state, without vibrations), their entropy and heat capacity (k per atom), the lowest ordering's share, and the Warren–Cowley parameters of nearest shared sites (K-Ca, K-Pb, Ca-Pb), which are negative where unlike neighbours are commoner than by chance. Where the atoms' sizes differ much, that shell can miss the longer bonds, and since the parameters are normalised by the overall composition they can then pass their usual bounds. An ordering's symmetry copies count as arrangements here. A random arrangement's entropy is 0.179 k per atom.
100 K: E +6.6, F +6.6, S 0.000, C 0.000, lowest 100%, α -0.56 -0.11 -0.33
200 K: E +6.6, F +6.6, S 0.000, C 0.000, lowest 100%, α -0.56 -0.11 -0.33
300 K: E +6.6, F +6.6, S 0.000, C 0.001, lowest 100%, α -0.56 -0.11 -0.33
450 K: E +6.7, F +6.6, S 0.001, C 0.007, lowest 99%, α -0.56 -0.11 -0.33
600 K: E +6.8, F +6.6, S 0.005, C 0.024, lowest 96%, α -0.56 -0.10 -0.33
750 K: E +7.3, F +6.5, S 0.013, C 0.050, lowest 88%, α -0.56 -0.08 -0.33
900 K: E +8.1, F +6.2, S 0.024, C 0.076, lowest 77%, α -0.56 -0.06 -0.32; 1.0% rests on samples worth 2 independent ones
1050 K: E +9.3, F +5.8, S 0.038, C 0.099, lowest 63%, α -0.55 -0.04 -0.31; 2.5% rests on samples worth 4 independent ones
1200 K: E +10.7, F +5.2, S 0.053, C 0.118, lowest 50%, α -0.55 -0.03 -0.30; 5.2% rests on samples worth 8 independent ones
1500 K: E +14.1, F +3.5, S 0.082, C 0.141, lowest 28%, α -0.51 -0.02 -0.27; 15% rests on samples worth 21 independent ones
1800 K: E +17.7, F +1.0, S 0.107, C 0.136, lowest 15%, α -0.45 -0.02 -0.24; 29% rests on samples worth 35 independent ones

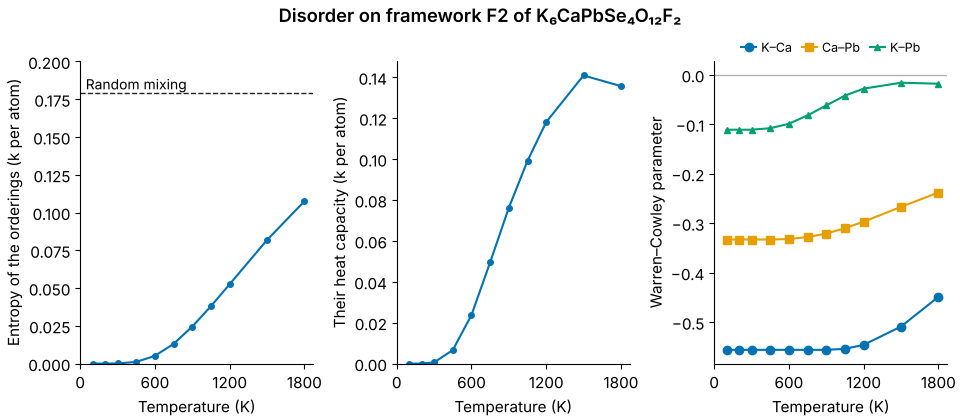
The orderings of framework F2 in equilibrium, without vibrations. Their entropy is 0.000 k per atom at 300 K and 0.024 at 900 K, against 0.179 for random mixing. A negative Warren–Cowley parameter means that unlike neighbours are commoner than by chance.

The lowest ordering of F2:
P1; a 5.523, b 9.618, c 9.962, α 117.9, β 105.0, γ 92.4
K 0.467 0.427 0.978
K 0.975 0.696 0.983
K 0.984 0.168 0.994
K 0.656 0.359 0.330
K 0.635 0.856 0.328
K 0.316 0.537 0.646
Ca 0.493 0.943 0.008
Pb 0.295 0.998 0.642
Se 0.127 0.586 0.295
Se 0.841 0.788 0.677
Se 0.846 0.294 0.684
Se 0.144 0.098 0.330
O 0.897 0.376 0.883
O 0.809 0.451 0.653
O 0.161 0.415 0.300
O 0.826 0.074 0.252
O 0.165 0.947 0.376
O 0.816 0.590 0.270
O 0.138 0.812 0.791
O 0.877 0.946 0.642
O 0.277 0.724 0.492
O 0.691 0.857 0.816
O 0.235 0.017 0.165
O 0.142 0.264 0.670
F 0.492 0.709 0.005
F 0.487 0.175 0.009
K has 6 to 8 O/F at 2.58–3.06 Å; Ca has 6 O/F at 2.23–2.35 Å; Pb has 4 O at 2.33–2.63 Å; Se has 3 O at 1.67–1.72 Å.
Volume 17.05 Å³/atom. Energy +6.6 meV/atom.

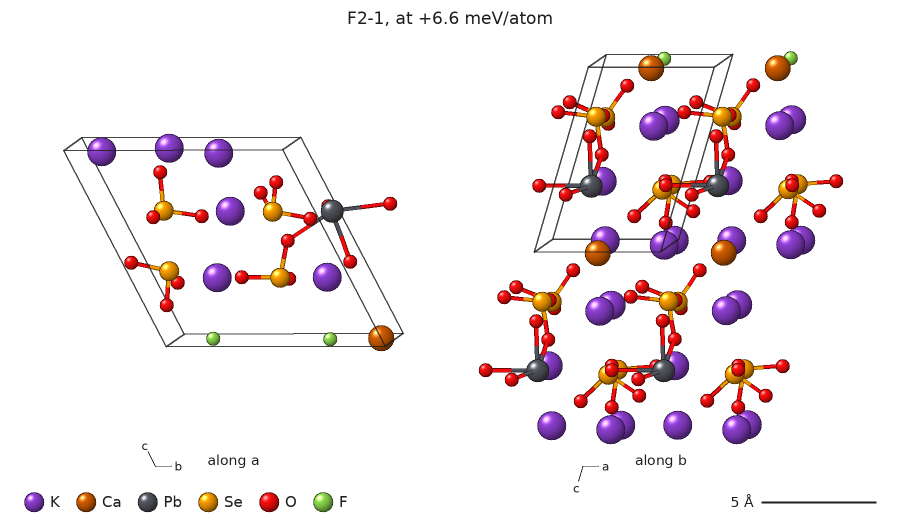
F2-1, at +6.6 meV/atom, seen along a (left) and along b (right), with its conventional cell outlined. The bonds of K and Ca are left out.

The special quasirandom structure of F2, relaxed:
P1; a 10.219, b 10.273, c 10.869, α 105.7, β 104.9, γ 115.0
K 0.735 0.713 0.366
K 0.177 0.139 0.074
K 0.530 0.858 0.588
K 0.893 0.573 0.117
K 0.929 0.973 0.738
K 0.347 0.981 0.324
K 0.440 0.425 0.443
K 0.722 0.703 0.844
K 0.010 0.399 0.842
K 0.526 0.853 0.084
K 0.867 0.558 0.602
K 0.910 0.942 0.202
Ca 0.455 0.411 0.975
Ca 0.311 0.962 0.814
Pb 0.045 0.381 0.351
Pb 0.165 0.154 0.575
Se 0.310 0.570 0.205
Se 0.125 0.798 0.480
Se 0.621 0.304 0.236
Se 0.748 0.104 0.946
Se 0.288 0.576 0.703
Se 0.123 0.788 0.972
Se 0.593 0.307 0.759
Se 0.773 0.105 0.451
O 0.508 0.380 0.185
O 0.808 0.469 0.315
O 0.194 0.398 0.214
O 0.808 0.126 0.312
O 0.595 0.935 0.374
O 0.300 0.571 0.549
O 0.066 0.851 0.095
O 0.320 0.944 0.583
O 0.197 0.650 0.195
O 0.065 0.871 0.370
O 0.845 0.012 0.986
O 0.584 0.280 0.905
O 0.479 0.392 0.744
O 0.778 0.465 0.819
O 0.135 0.385 0.645
O 0.781 0.127 0.807
O 0.553 0.952 0.871
O 0.298 0.504 0.039
O 0.048 0.836 0.594
O 0.316 0.941 0.036
O 0.196 0.676 0.728
O 0.038 0.827 0.844
O 0.894 0.037 0.509
O 0.586 0.280 0.375
F 0.682 0.697 0.588
F 0.151 0.215 0.379
F 0.661 0.662 0.079
F 0.244 0.159 0.851
K has 4 to 8 O/F at 2.48–3.16 Å (uncounted ones from 3.23); Ca has 6 or 7 O/F at 2.23–2.70 Å; Pb has 4 or 5 O/F at 2.32–2.74 Å; Se has 3 O at 1.66–1.73 Å.
Volume 17.31 Å³/atom. Energy +38.2 meV/atom.

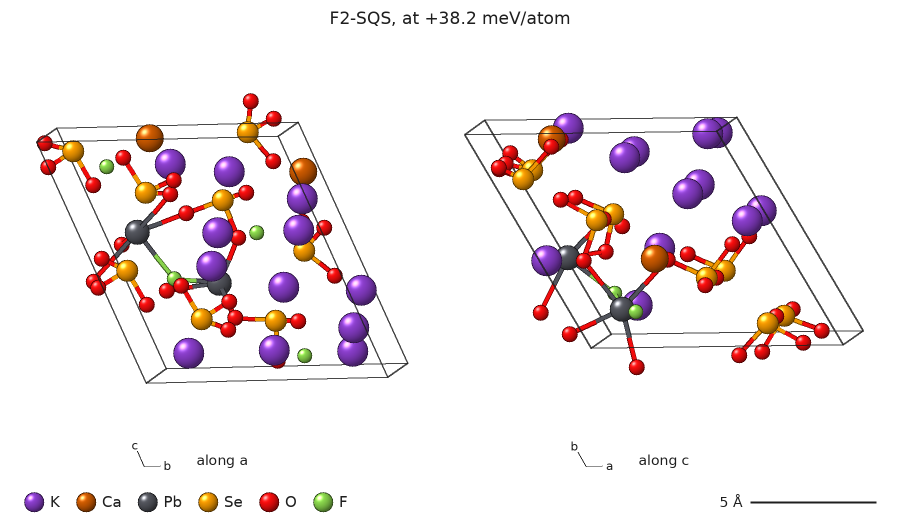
F2-SQS, at +38.2 meV/atom, seen along a (left) and along c (right), with its conventional cell outlined. The bonds of K and Ca are left out.

## Framework F3

Framework F3 was taken from state S128. In its cell of 52 atoms, K, Ca and Pb share sites, which gives 10920 arrangements. With the shared sites taken as alike it has space group P1, and 2 symmetry operations map the cell on itself. 720 distinct ones were relaxed. A lattice cluster expansion proposed most of them, by importance sampling, but every energy is the potential's own. In 3 the atoms left the framework as they relaxed.

At 900 K, kT = 0.07756 eV. For F3, the 10 largest terms g exp(−ΔE/kT), with ΔE in eV for the cell of 52 atoms above its lowest ordering, and g the number of arrangements that an ordering stands for:
1 × exp(−0.0000/0.07756) = 1
1 × exp(−0.0019/0.07756) = 0.9755
2 × exp(−0.0730/0.07756) = 0.7802
2 × exp(−0.0760/0.07756) = 0.7509
2 × exp(−0.0837/0.07756) = 0.68
2 × exp(−0.0844/0.07756) = 0.6736
2 × exp(−0.1342/0.07756) = 0.3544
1 × exp(−0.1108/0.07756) = 0.2396
2 × exp(−0.1661/0.07756) = 0.235
2 × exp(−0.1947/0.07756) = 0.1625
The other 710 orderings add 1.862.
Z = 7.714, so F = −kT ln Z = -0.1584 eV for the cell, or -3.05 meV/atom. The mean ΔE is 0.1173 eV, so S = ln Z + ⟨ΔE⟩/kT = 2.043 + 1.512 = 3.555 k for the cell, against ln 10920 = 9.298 k for a random arrangement.

The lowest ordering of F3:
P1; a 7.275, b 7.389, c 8.676, α 75.8, β 77.8, γ 81.6
K 0.950 0.510 0.998
K 0.799 0.355 0.667
K 0.159 0.650 0.324
K 0.473 0.983 0.009
K 0.457 0.491 0.985
K 0.308 0.830 0.674
Ca 0.979 0.003 0.996
Pb 0.613 0.185 0.332
Se 0.126 0.149 0.351
Se 0.298 0.328 0.658
Se 0.651 0.678 0.335
Se 0.825 0.844 0.661
O 0.082 0.040 0.217
O 0.321 0.260 0.247
O 0.958 0.331 0.349
O 0.658 0.743 0.809
O 0.470 0.158 0.602
O 0.919 0.978 0.752
O 0.554 0.519 0.270
O 0.792 0.779 0.165
O 0.469 0.844 0.353
O 0.197 0.218 0.846
O 0.996 0.664 0.643
O 0.428 0.474 0.694
F 0.740 0.234 0.996
F 0.201 0.760 0.997
K has 6 to 8 O/F at 2.52–3.19 Å; Ca has 6 O/F at 2.23–2.36 Å; Pb has 3 O at 2.32–2.39 Å; Se has 3 O at 1.66–1.72 Å.
Volume 16.91 Å³/atom. Energy +1.4 meV/atom.

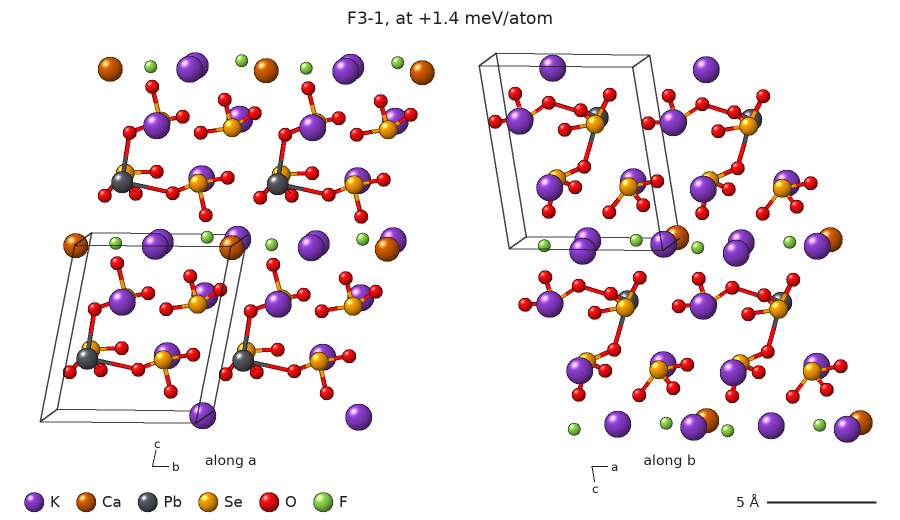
F3-1, at +1.4 meV/atom, seen along a (left) and along b (right), with its conventional cell outlined. The bonds of K and Ca are left out.

The special quasirandom structure of F3, relaxed:
P1; a 9.679, b 10.030, c 11.119, α 106.1, β 90.7, γ 118.5
K 0.255 0.018 0.762
K 0.582 0.655 0.937
K 0.497 0.000 0.039
K 0.424 0.323 0.594
K 0.759 0.033 0.270
K 0.448 0.347 0.118
K 0.083 0.679 0.452
K 0.235 0.012 0.280
K 0.609 0.684 0.439
K 0.004 0.995 0.518
K 0.496 0.985 0.499
K 0.940 0.349 0.108
Ca 0.088 0.665 0.927
Ca 0.999 0.995 0.014
Pb 0.915 0.311 0.586
Pb 0.728 0.017 0.786
Se 0.345 0.684 0.164
Se 0.160 0.330 0.860
Se 0.371 0.684 0.683
Se 0.180 0.347 0.338
Se 0.849 0.650 0.706
Se 0.700 0.375 0.365
Se 0.847 0.680 0.166
Se 0.696 0.342 0.855
O 0.426 0.879 0.249
O 0.325 0.692 0.013
O 0.995 0.597 0.699
O 0.152 0.222 0.420
O 0.022 0.391 0.859
O 0.138 0.229 0.182
O 0.535 0.665 0.695
O 0.446 0.878 0.781
O 0.357 0.702 0.540
O 0.052 0.154 0.890
O 0.017 0.369 0.353
O 0.169 0.269 0.707
O 0.881 0.734 0.866
O 0.925 0.801 0.648
O 0.498 0.649 0.171
O 0.682 0.206 0.926
O 0.524 0.369 0.372
O 0.685 0.236 0.702
O 0.875 0.717 0.322
O 0.898 0.862 0.155
O 0.005 0.659 0.120
O 0.689 0.251 0.449
O 0.519 0.331 0.859
O 0.676 0.268 0.213
F 0.208 0.949 0.995
F 0.256 0.997 0.521
F 0.763 0.014 0.506
F 0.756 0.982 0.985
K has 5 to 8 O/F at 2.40–3.25 Å (uncounted ones from 3.28); Ca has 6 O/F at 2.27–2.54 Å; Pb has 3 or 4 O/F at 2.33–2.51 Å; Se has 3 O at 1.66–1.72 Å.
Volume 17.27 Å³/atom. Energy +29.1 meV/atom.

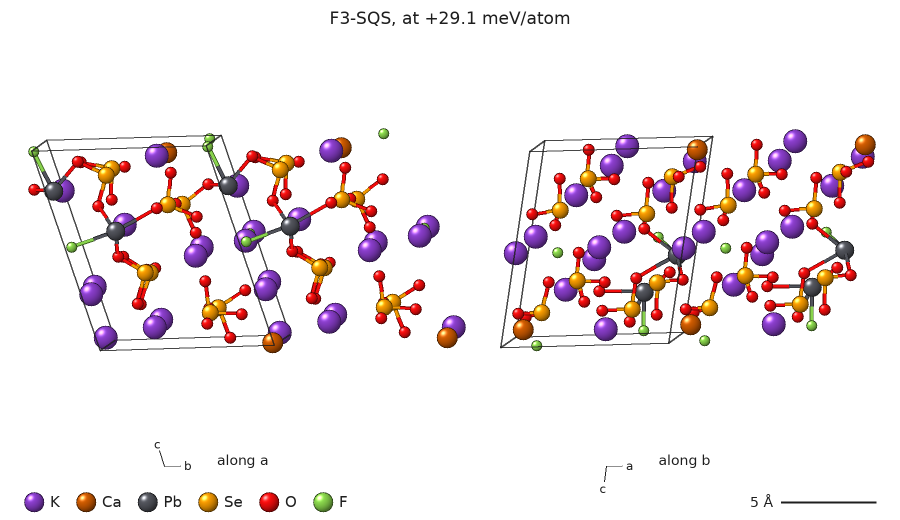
F3-SQS, at +29.1 meV/atom, seen along a (left) and along b (right), with its conventional cell outlined. The bonds of K and Ca are left out.

## Framework F4

Framework F4 was taken from state S2754. In its cell of 52 atoms, K, Ca and Pb share sites, which gives 10920 arrangements. With the shared sites taken as alike it has space group P1, and 2 symmetry operations map the cell on itself. 996 distinct ones were relaxed. A lattice cluster expansion proposed most of them, by importance sampling, but every energy is the potential's own. In 4 the atoms left the framework as they relaxed.

At 300 K, kT = 0.02585 eV. For F4, the 10 largest terms g exp(−ΔE/kT), with ΔE in eV for the cell of 52 atoms above its lowest ordering, and g the number of arrangements that an ordering stands for:
2 × exp(−0.0000/0.02585) = 2
2 × exp(−0.0801/0.02585) = 0.09013
2 × exp(−0.1109/0.02585) = 0.0274
2 × exp(−0.1256/0.02585) = 0.01551
2 × exp(−0.1263/0.02585) = 0.01511
2 × exp(−0.1310/0.02585) = 0.01258
2 × exp(−0.1362/0.02585) = 0.01029
2 × exp(−0.1584/0.02585) = 0.004358
17.35 × exp(−0.2474/0.02585) = 0.001213
2 × exp(−0.1953/0.02585) = 0.001049
The other 986 orderings add 0.001697.
Z = 2.179, so F = −kT ln Z = -0.0201 eV for the cell, or -0.39 meV/atom. The mean ΔE is 0.0086 eV, so S = ln Z + ⟨ΔE⟩/kT = 0.779 + 0.334 = 1.113 k for the cell, against ln 10920 = 9.298 k for a random arrangement.

At 900 K, kT = 0.07756 eV. For F4, the 10 largest terms g exp(−ΔE/kT), with ΔE in eV for the cell of 52 atoms above its lowest ordering, and g the number of arrangements that an ordering stands for:
2 × exp(−0.0000/0.07756) = 2
17.35 × exp(−0.2474/0.07756) = 0.7148
2 × exp(−0.0801/0.07756) = 0.7117
2 × exp(−0.1109/0.07756) = 0.4786
2 × exp(−0.1256/0.07756) = 0.3958
2 × exp(−0.1263/0.07756) = 0.3924
2 × exp(−0.1310/0.07756) = 0.3692
2 × exp(−0.1362/0.07756) = 0.3452
2 × exp(−0.1584/0.07756) = 0.2593
4.343 × exp(−0.2527/0.07756) = 0.1671
The other 986 orderings add 4.595.
Z = 10.43, so F = −kT ln Z = -0.1818 eV for the cell, or -3.50 meV/atom. The mean ΔE is 0.2346 eV, so S = ln Z + ⟨ΔE⟩/kT = 2.345 + 3.025 = 5.370 k for the cell, against ln 10920 = 9.298 k for a random arrangement.

For F4 against temperature: the mean energy and the free energy of the arrangements (meV/atom above the lowest state, without vibrations), their entropy and heat capacity (k per atom), the lowest ordering's share, and the Warren–Cowley parameters of nearest shared sites (K-Ca, K-Pb, Ca-Pb), which are negative where unlike neighbours are commoner than by chance. Where the atoms' sizes differ much, that shell can miss the longer bonds, and since the parameters are normalised by the overall composition they can then pass their usual bounds. An ordering's symmetry copies count as arrangements here. A random arrangement's entropy is 0.179 k per atom.
100 K: E +39.7, F +39.6, S 0.013, C 0.000, lowest 100%, α -0.20 -0.55 1.00
200 K: E +39.8, F +39.5, S 0.015, C 0.008, lowest 99%, α -0.20 -0.55 1.00
300 K: E +39.9, F +39.4, S 0.021, C 0.026, lowest 92%, α -0.20 -0.54 1.00
450 K: E +40.4, F +39.0, S 0.038, C 0.057, lowest 72%, α -0.19 -0.51 1.00; 1.8% rests on samples worth 3 independent ones
600 K: E +41.4, F +38.4, S 0.059, C 0.092, lowest 50%, α -0.17 -0.46 0.97; 8.5% rests on samples worth 5 independent ones
750 K: E +42.8, F +37.5, S 0.082, C 0.115, lowest 32%, α -0.16 -0.40 0.91; 20% rests on samples worth 10 independent ones
900 K: E +44.3, F +36.3, S 0.103, C 0.113, lowest 19%, α -0.15 -0.34 0.81; 34% rests on samples worth 19 independent ones
1050 K: E +45.6, F +34.8, S 0.119, C 0.096, lowest 12%, α -0.14 -0.30 0.70; 45% rests on samples worth 31 independent ones
1200 K: E +46.7, F +33.2, S 0.131, C 0.079, lowest 7.4%, α -0.14 -0.27 0.61; 53% rests on samples worth 47 independent ones
1500 K: E +48.4, F +29.6, S 0.146, C 0.054, lowest 3.4%, α -0.14 -0.23 0.46; 64% rests on samples worth 83 independent ones
1800 K: E +49.6, F +25.7, S 0.154, C 0.039, lowest 1.8%, α -0.14 -0.21 0.37; 70% rests on samples worth 116 independent ones

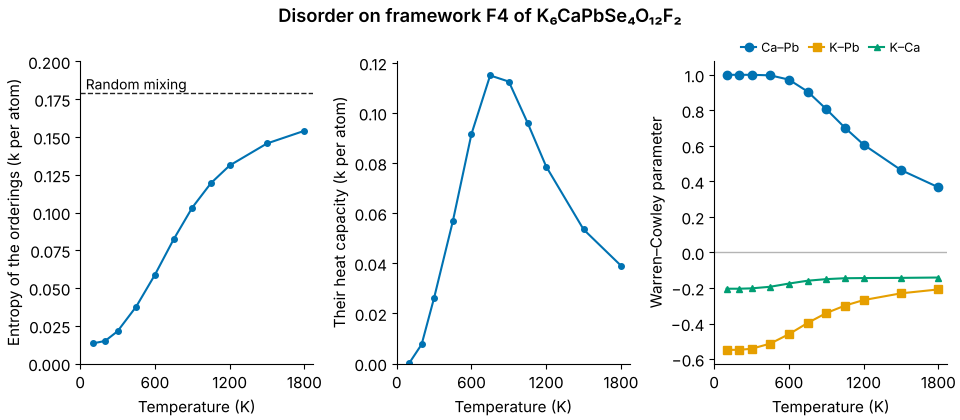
The orderings of framework F4 in equilibrium, without vibrations. Their entropy is 0.021 k per atom at 300 K and 0.103 at 900 K, against 0.179 for random mixing. A negative Warren–Cowley parameter means that unlike neighbours are commoner than by chance.

The lowest ordering of F4:
P1; a 6.445, b 10.035, c 14.917, α 75.2, β 82.8, γ 80.4
K 0.176 0.076 0.330
K 0.692 0.921 0.300
K 0.426 0.300 0.860
K 0.496 0.060 0.671
K 0.806 0.036 0.043
K 0.677 0.572 0.339
K 0.188 0.420 0.301
K 0.854 0.752 0.871
K 0.884 0.490 0.692
K 0.368 0.695 0.787
K 0.320 0.544 0.040
K 0.435 0.433 0.586
Ca 0.931 0.121 0.772
Ca 0.032 0.893 0.590
Pb 0.786 0.312 0.183
Pb 0.292 0.811 0.180
Se 0.281 0.183 0.095
Se 0.887 0.411 0.917
Se 0.065 0.213 0.546
Se 0.630 0.216 0.406
Se 0.784 0.675 0.099
Se 0.416 0.963 0.920
Se 0.581 0.768 0.548
Se 0.146 0.719 0.410
O 0.162 0.293 0.162
O 0.485 0.264 0.039
O 0.401 0.044 0.170
O 0.846 0.286 0.340
O 0.516 0.189 0.318
O 0.480 0.357 0.432
O 0.343 0.727 0.604
O 0.139 0.253 0.641
O 0.247 0.079 0.527
O 0.934 0.271 0.870
O 0.089 0.502 0.865
O 0.261 0.041 0.834
O 0.660 0.793 0.161
O 0.981 0.758 0.038
O 0.907 0.546 0.179
O 0.351 0.790 0.338
O 0.012 0.692 0.329
O 0.005 0.860 0.442
O 0.864 0.121 0.595
O 0.708 0.792 0.636
O 0.704 0.614 0.531
O 0.450 0.794 0.922
O 0.655 0.013 0.871
O 0.678 0.510 0.864
F 0.922 0.078 0.195
F 0.046 0.901 0.736
F 0.426 0.575 0.199
F 0.659 0.289 0.715
K has 5 to 8 O/F at 2.47–3.16 Å (uncounted ones from 3.09); Ca has 6 or 7 O/F at 2.22–2.72 Å; Pb has 4 or 5 O/F at 2.34–2.67 Å; Se has 3 O at 1.67–1.74 Å.
Volume 17.62 Å³/atom. Energy +39.7 meV/atom.

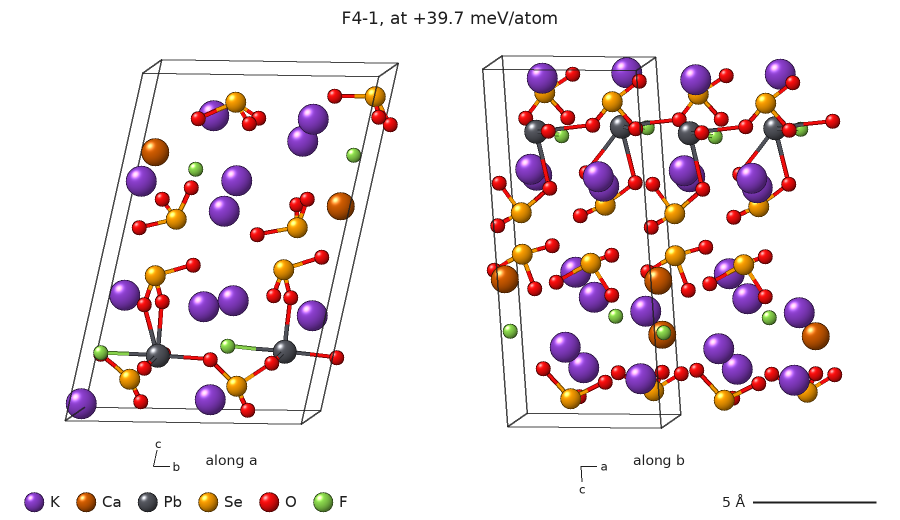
F4-1, at +39.7 meV/atom, seen along a (left) and along b (right), with its conventional cell outlined. The bonds of K and Ca are left out.

The special quasirandom structure of F4, relaxed:
P1; a 6.410, b 9.941, c 15.336, α 72.4, β 81.2, γ 80.0
K 0.697 0.928 0.295
K 0.726 0.312 0.174
K 0.364 0.266 0.873
K 0.452 0.022 0.691
K 0.880 0.164 0.782
K 0.859 0.068 0.029
K 0.188 0.420 0.298
K 0.264 0.814 0.175
K 0.960 0.799 0.877
K 0.912 0.521 0.665
K 0.424 0.634 0.781
K 0.484 0.403 0.582
Ca 0.159 0.090 0.299
Ca 0.259 0.541 0.053
Pb 0.017 0.897 0.588
Pb 0.688 0.577 0.343
Se 0.315 0.196 0.092
Se 0.883 0.467 0.917
Se 0.037 0.237 0.547
Se 0.603 0.188 0.412
Se 0.792 0.691 0.108
Se 0.387 0.907 0.943
Se 0.545 0.771 0.528
Se 0.137 0.712 0.411
O 0.188 0.295 0.162
O 0.507 0.296 0.035
O 0.439 0.057 0.169
O 0.844 0.219 0.350
O 0.464 0.163 0.334
O 0.490 0.352 0.418
O 0.306 0.711 0.575
O 0.140 0.275 0.630
O 0.206 0.090 0.532
O 0.948 0.313 0.888
O 0.125 0.500 0.935
O 0.186 0.009 0.885
O 0.691 0.756 0.199
O 0.005 0.778 0.059
O 0.923 0.532 0.160
O 0.385 0.740 0.354
O 0.020 0.683 0.328
O 0.039 0.883 0.407
O 0.818 0.163 0.604
O 0.644 0.777 0.621
O 0.694 0.626 0.502
O 0.398 0.744 0.928
O 0.600 0.979 0.876
O 0.843 0.592 0.817
F 0.986 0.049 0.194
F 0.150 0.875 0.719
F 0.430 0.547 0.165
F 0.583 0.391 0.735
K has 5 to 7 O/F at 2.46–3.19 Å (uncounted ones from 3.16); Ca has 6 or 7 O/F at 2.19–2.73 Å; Pb has 4 or 5 O/F at 2.24–2.76 Å (uncounted ones from 2.79); Se has 3 O at 1.67–1.72 Å.
Volume 17.54 Å³/atom. Energy +59.8 meV/atom.

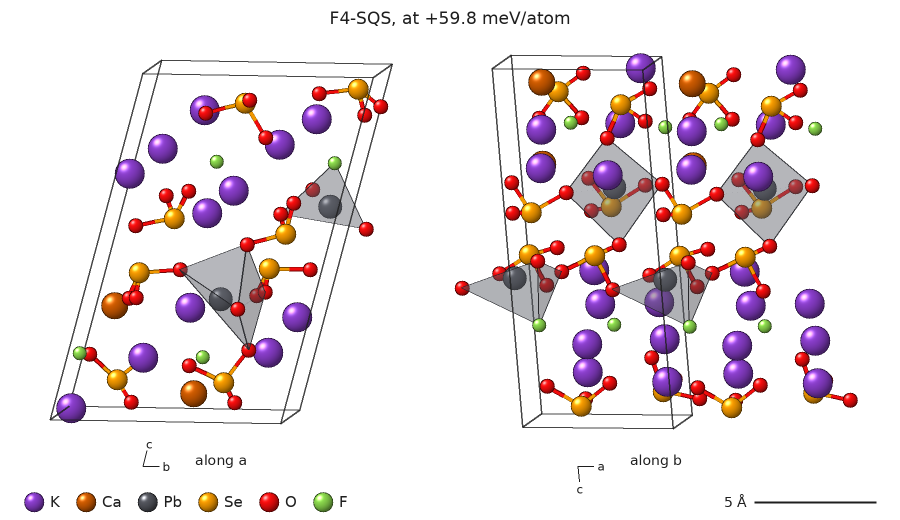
F4-SQS, at +59.8 meV/atom, seen along a (left) and along b (right), with its conventional cell outlined. Polyhedra are drawn round Pb, and the bonds of K and Ca are left out.

## Competing phases

358 phases of these elements were relaxed in the same potential. They are known or predicted structures, some with an element swapped. The lowest mixture of them with the composition K6CaPbSe4O12F2, by shares of the atoms, with formation energies in eV per atom:
0.1154 of CaF2 (Fm-3m), -4.2368
0.1923 of PbSeO3 (P21/m), -1.0903
0.6923 of K2SeO3 (P-3), -1.6623
The mixture's formation energy is -1.8493 and that of the lowest state of K6CaPbSe4O12F2 is -1.8474 eV per atom, so the crystal lies 2.0 meV/atom above the mixture at 0 K, without zero-point energy. At 0 K in this potential, K6CaPbSe4O12F2 is unstable against decomposition into CaF2, PbSeO3 and K2SeO3. A competing phase that the list lacks would raise that height.

Other phases, with the space group that each started in, its formation energy in eV per atom and its height in meV per atom above that mixture's plane, which isn't unique, as the mixture has fewer phases than elements:
K2Se2O5 (Pbca) -1.420, 0
KF (Fm-3m) -2.916, 0
K2SeO4 (Pna21) -1.619, 0
K2SeO4 (Pnma) -1.618, 0
PbSeO3 (P21/c) -1.090, +1
K3SeO4F (I4/mcm) -1.906, +1
KCaF3 (Pnma) -3.706, +2
KCaF3 (P21/m) -3.706, +2
PbSeO3 (P21/c) -1.087, +4
K2SeO3 (P21/c) -1.654, +9
K2SeO4 (Fddd) -1.607, +12
PbSeO3 (P41) -1.072, +18
K2PbSe2O8 (R-3m) -1.373, +22
K4CaF6 (R-3c) -3.240, +36
K2CaSe2O6 (R-3m) -1.872, +37
KCaF3 (Pm-3m) -3.672, +37
K3Ca2F7 (I4/mmm) -3.537, +39
K2CaF4 (I4/mmm) -3.439, +43
CaF2 (Pnma) -4.193, +43
PbSe2O5 (P21/c) -0.983, +48
K2PbF4 (Pbam) -2.635, +52
KSeO2F (P21/m) -1.669, +58
KPbF3 (R3c) -2.536, +60
CaPbF4 (I41/amd) -3.246, +63
KF (Pm-3m) -2.851, +65
CaPb2F6 (Immm) -2.929, +71
K2Ca3F8 (C2/m) -3.759, +71
PbF2 (Pnma) -2.305, +76
CaPb3F8 (Pm-3m) -2.768, +77
K2Se4O9 (P21/c) -1.147, +79
PbF2 (Fm-3m) -2.302, +79
PbF2 (Aea2) -2.302, +79
Pb3SeO5 (Cmc21) -1.115, +80
CaPb4F10 (I4/mmm) -2.673, +80
Ca2Se3O8 (P-1) -1.831, +80
Pb2SeO4F2 (C2/c) -1.465, +85
CaSeO3 (P21/c) -2.118, +85
CaSe2O5 (Pbca) -1.640, +88
K4PbF6 (R-3c) -2.681, +90
Se (P3221) 0.000, +90
Se (P3121) 0.000, +90
PbSeO4 (P21/c) -1.035, +100
Pb2SeO5 (C2/m) -1.077, +105
CaSeO3 (Pnma) -2.095, +109
Se (P21/c) 0.020, +110
PbSeO4 (Pnma) -1.020, +114
CaSeO3 (P21/m) -2.076, +127
Pb2OF2 (P42/nmc) -1.831, +127
K2Se2O7 (C2/c) -1.278, +130
K2Se2O7 (P-1) -1.278, +130
Pb3SeO6 (P-1) -1.078, +132
Pb3SeO6 (P21/m) -1.077, +133
K2PbF5 (Pmn21) -2.575, +142
K2SeOF4 (Cmcm) -2.223, +148
CaSeO4 (I41/a) -1.910, +152
PbSe2 (I4/mcm) -0.332, +158
CaSeO4 (Cmce) -1.903, +160
CaSeO4 (P21/c) -1.900, +163
CaSeO4 (Cmcm) -1.899, +163
Ca2Se4O11 (Cc) -1.537, +169
Pb2OF2 (C2/m) -1.786, +173
K3PbF7 (I41/a) -2.598, +174
PbSe (Fm-3m) -0.516, +175
Pb4OF6 (P42/nmc) -2.012, +176
SeO2 (P42/mbc) -0.757, +178
SeO2 (Pbam) -0.757, +178
Pb3SeO6 (Cmcm) -1.028, +182
SeO2 (Pmc21) -0.752, +183
SeO2 (Pmc21) -0.750, +184
Ca4OF6 (P42/nmc) -4.028, +185
K3PbF6 (P21/c) -2.566, +191
PbSe (Cmcm) -0.497, +193
K6Se2O9 (P41212) -1.560, +195
K3Pb4F12 (Im-3) -2.380, +198
K3PbF7 (Cm) -2.570, +202
K5Pb2F13 (C2/m) -2.550, +207
KSeO3F (Pnma) -1.458, +208
Pb3F7 (P-1) -2.226, +210
KSe3 (P21/c) -0.583, +212
PbO (Pbcm) -1.102, +222
PbO (P4/nmm) -1.102, +222
K2Se5 (P212121) -0.672, +223
Pb3Se2O (Pnma) -0.678, +224
PbO (Pca21) -1.099, +225
PbO (Pbcm) -1.098, +226
CaSe2O6 (P21/c) -1.459, +228
PbSe2O6 (P21/c) -0.839, +228
K2Se5 (C2/m) -0.666, +229
K3PbF7 (P4/mbm) -2.535, +238
K2PbF6 (P-3m1) -2.500, +240
Pb7F17 (P1) -2.205, +244
KPb5Se6 (C2/m) -0.577, +249
K2PbF6 (P21/c) -2.491, +250
KSe2 (I-42d) -0.774, +255
Pb2SeO (P21/m) -0.751, +256
KPb4Se5 (C2/m) -0.592, +261
Pb5F12 (P21/c) -2.184, +262
K2PbF6 (P63mc) -2.478, +262
Pb3SeO2 (Cmcm) -0.848, +265
Pb2F5 (Cmcm) -2.188, +271
KSe3 (C2) -0.522, +273
K2Se4O (Cc) -0.803, +273
K2PbF5 (C2/c) -2.441, +276
K2Se3 (Cmc21) -0.940, +277
K2Se3 (Pnma) -0.938, +278
Pb3O4 (P42/mbc) -1.050, +279
Pb3O4 (Pbam) -1.050, +279
K3Ca4F12 (Im-3) -3.461, +290
K3SeF7 (P4/mbm) -2.368, +295
KPb2F7 (C2/m) -2.294, +303
Pb5O6 (P21/c) -1.023, +304
K2PbF6 (Fm-3m) -2.436, +304
Pb3O4 (Pbam) -1.021, +308
Pb3F8 (Pc) -2.156, +325
Pb2O3 (P21/c) -1.002, +328
K3Se5 (P1) -0.818, +328
K2SeF6 (P-3m1) -2.277, +330
Ca2PbF8 (C2/m) -3.161, +331
CaSe2O7 (P-1) -1.319, +335
Se2O3F2 (P-1) -1.101, +342
Ca5Pb3F22 (P21212) -3.076, +342
Pb3F8 (P21/c) -2.136, +344
Pb2O3 (P21/m) -0.981, +350
Pb2O3 (P21/m) -0.981, +350
CaPb5Se6 (C2/m) -0.803, +351
K2Pb4O7 (P-1) -1.215, +360
KSeF5 (Pnma) -2.154, +364
KSeF5 (Pbcm) -2.148, +370
CaPb4Se5 (I4/mmm) -0.867, +380
K4SeO5 (C2/c) -1.469, +381
KSe (P-62m) -1.113, +385
KSe (P63/mmc) -1.105, +393
K2Pb3O7 (Pnma) -1.203, +396
K2Pb2Se3 (C2/c) -0.839, +399
K2PbSe3 (P-1) -0.829, +400
KPbF5 (P-1) -2.286, +404
KPbO2 (P-1) -1.322, +406
Se2O5 (P21/c) -0.585, +410
K3SeF (Pm-3m) -1.930, +417
SeOF2 (Pca21) -1.404, +421
KPbF5 (C2/c) -2.268, +422
Pb3O5 (Cmce) -0.904, +428
K4PbSe4 (Pnma) -1.044, +431
K2Pb2O3 (I213) -1.347, +434
PbSeF6 (P21/c) -1.933, +435
PbO2 (Pbcn) -0.898, +437
CaPbF6 (R-3) -2.775, +438
KPb6O12 (I4/m) -0.979, +439
PbO2 (P42/mnm) -0.896, +439
CaPb3Se4 (Cmmm) -0.947, +440
PbF3 (C2/m) -2.077, +440
KPb4O8 (Cm) -1.015, +441
CaPbF6 (Fm-3m) -2.771, +442
PbF3 (P42/mcm) -2.075, +443
K3PbSe3 (Pnma) -1.025, +444
Ca3SeO6 (P21/c) -2.436, +445
K3PbSe3 (P21/c) -1.008, +461
K3Pb2Se4 (C2/c) -0.834, +462
PbF3 (Fm-3m) -2.041, +476
K3PbSe3 (C2/m) -0.991, +478
K2PbSe2 (P21/c) -0.978, +479
K2PbO3 (P63/mcm) -1.381, +482
K2PbSe2 (Cmc21) -0.975, +482
SeF (P1) -1.025, +483
K6PbF12 (R-3) -2.350, +484
K2Pb2O3 (R-3m) -1.294, +487
CaOF (C2/m) -3.223, +491
KSe2F9 (P-1) -1.959, +493
CaPbO3 (R-3) -1.947, +497
K5Pb2Se5 (C2/m) -0.966, +498
K2PbO3 (Pnma) -1.363, +500
Ca2Pb3O8 (C2/m) -1.688, +500
KPb2O4 (Fd-3m) -1.058, +501
K2PbO3 (Cmc21) -1.361, +502
CaPb2O5 (P-1) -1.515, +513
CaPbO3 (Pnma) -1.930, +514
PbF3 (P-1) -2.003, +514
CaPb2Se3 (Immm) -1.096, +522
KOF (P21/c) -1.872, +524
K4Pb3O8 (R-3m) -1.223, +534
SeOF2 (P21) -1.290, +535
Ca2Pb3O8 (P63mc) -1.652, +536
Ca2PbO4 (Pbam) -2.368, +551
K4PbSe3 (Pbca) -1.096, +553
K2CaPbO4 (P2/m) -1.864, +559
K4OF2 (Pbam) -2.131, +560
CaPbO3 (Imma) -1.881, +562
K2PbO2 (P-1) -1.371, +593
K6PbSe4 (P63mc) -1.132, +604
CaPbO2 (R-3) -2.108, +608
K5Se3 (I4/m) -1.229, +621
K4PbO4 (P-1) -1.413, +625
KSeF6 (R-3m) -1.926, +643
SeF4 (P212121) -1.703, +656
SeF4 (P212121) -1.702, +657
K2F3 (Imma) -2.252, +667
CaPbSe2 (P4/mmm) -1.404, +679
K4PbO4 (Cmcm) -1.349, +690
K2Se (Fm-3m) -1.273, +695
K6Pb2O5 (P-1) -1.362, +700
K2Se (Pnma) -1.260, +708
Ca6PbO8 (Fm-3m) -2.825, +728
PbF4 (I4/mmm) -1.835, +764
PbF4 (I41/amd) -1.833, +766
K4PbO3 (Pbca) -1.348, +775
Ca4PbO5 (I4/m) -2.763, +788
K3OF (P21/m) -1.809, +792
Ca5PbO6 (C2/m) -2.846, +798
K6PbO5 (Cmcm) -1.313, +813
SeF6 (Pnma) -1.689, +832
SeF6 (C2/m) -1.688, +833
SeF6 (R-3) -1.688, +833
CaO (Fm-3m) -3.267, +840
K2OF3 (P-1) -1.810, +848
Ca2PbSe3 (Immm) -1.695, +851
K6Se2O (P-3m1) -1.228, +880
CaO (Cmcm) -3.207, +900
KO (Cmce) -1.216, +916
KO (Immm) -1.215, +917
Ca3PbSe4 (Pmmm) -1.851, +928
KO (P-62m) -1.196, +936
KO2 (Immm) -0.905, +968
KO2 (C2/m) -0.903, +971
KO2 (I4/mmm) -0.903, +971
CaO2 (C2/c) -2.219, +972
Ca4PbSe5 (C2/m) -1.943, +975
CaO2 (C2/c) -2.214, +976
K2O3 (I-43d) -0.999, +978
KO2 (P21/c) -0.894, +979
Ca5PbSe6 (C2/m) -2.004, +1006
K4SeO (P21/c) -1.155, +1024
CaO2 (Cmcm) -2.151, +1039
CaO2 (I4/mmm) -2.136, +1054
KF2 (C2) -1.854, +1066
KF2 (I4/mmm) -1.841, +1079
K6SeO2 (P4/mmm) -1.161, +1089
KO3 (I4/mcm) -0.628, +1117
KO3 (Imm2) -0.612, +1132
CaSe (Fm-3m) -2.327, +1147
KF2 (P42/mnm) -1.764, +1156
K6CaO4 (P63mc) -1.544, +1158
KO4 (Immm) -0.485, +1181
K6O2F (C2/m) -1.372, +1192
PbO2F5 (P-1) -1.130, +1199
K2O (Fm-3m) -1.181, +1209
K2O (Pbca) -1.181, +1209
K2O (Immm) -1.181, +1209
K2O9 (P21/c) -0.426, +1212
KO2F2 (C2/m) -1.033, +1262
Pb (Fm-3m) 0.000, +1291
KO8 (P1) -0.233, +1296
Pb (P63/mmc) 0.005, +1296
Pb (P63/mmc) 0.009, +1300
KO8 (Cm) -0.214, +1315
KO8 (C2) -0.199, +1329
O2 (C2/m) 0.000, +1357
O2 (P41212) 0.003, +1360
KPb12 (I4/mmm) -0.008, +1408
Ca2PbF2 (I4/mmm) -2.754, +1418
K2Pb17 (R-3m) -0.025, +1436
K5Pb24 (I-43m) -0.110, +1460
KO4F3 (P-1) -0.645, +1494
KPb4 (I4/m) -0.106, +1508
KF3 (Pnma) -1.406, +1515
K3Pb11 (Immm) -0.121, +1516
KOF3 (P1) -1.085, +1523
KF3 (P212121) -1.395, +1526
KF3 (P212121) -1.394, +1527
KF3 (P212121) -1.387, +1534
KPb3 (P63/mmc) -0.137, +1558
KPb3 (R-3m) -0.131, +1564
KPb3 (Pm-3m) -0.087, +1608
K4Pb9 (P21/m) -0.179, +1610
KPb2 (P63/mmc) -0.211, +1619
KPb2 (Imma) -0.190, +1640
K3O (P-1) -0.850, +1670
K3O (P63/mcm) -0.826, +1694
Ca6Se5 (C2/m) -2.060, +1722
CaPb8 (I4/mmm) -0.111, +1798
KPb (I41/acd) -0.294, +1806
CaPb7 (Fm-3m) -0.166, +1821
K10CaPb12 (I-43m) -0.302, +1934
O2F (P1) 0.054, +1934
K9O2 (P21/m) -0.622, +2003
CaPb5 (Cmmm) -0.202, +2018
Ca4Se3 (R-3m) -1.936, +2021
KF5 (I41/amd) -0.868, +2055
K4CaPb6 (P63/mmc) -0.326, +2059
OF (P1) 0.048, +2189
K6O (P63/m) -0.488, +2197
Ca3PbF2 (Cmcm) -2.404, +2216
K2Pb (Fd-3m) -0.133, +2236
K13O2 (P-1) -0.443, +2257
K7O (P-6m2) -0.414, +2299
CaPb3 (Pm-3m) -0.358, +2325
CaPb3 (P4/mmm) -0.358, +2325
K5Pb2 (R-3m) -0.116, +2329
K8Pb3 (R-3m) -0.119, +2347
CaPb3 (R-3m) -0.335, +2348
K3Pb (Fm-3m) -0.104, +2399
K15Pb4 (I-43d) -0.106, +2461
K7Pb2 (P-3m1) -0.080, +2468
OF2 (Pnma) 0.077, +2480
Ca3Pb7 (C2/m) -0.387, +2575
OF3 (P1) 0.060, +2594
K13Pb2 (P-1) -0.047, +2644
CaPb2 (C2/m) -0.405, +2742
CaPb2 (R-3m) -0.353, +2794
CaPb2 (P63mc) -0.343, +2804
CaPb2 (R-3m) -0.340, +2807
K (Fm-3m) 0.000, +2907
K (R-3m) 0.001, +2908
K (P63/mmc) 0.001, +2908
K (Im-3m) 0.003, +2910
Ca3Pb5 (Cmcm) -0.463, +2916
Ca3PbO (Pm-3m) -1.722, +2922
F2 (C2/c) 0.000, +2926
F2 (Cmce) 0.001, +2927
F2 (C2/m) 0.002, +2928
Ca2Pb3 (P4/m) -0.482, +3036
Ca2Pb3 (P4/mbm) -0.474, +3044
Ca3Pb4 (R-3) -0.492, +3185
Ca5Pb6 (C2/m) -0.508, +3314
Ca5Pb3F (I4/mcm) -1.250, +3316
CaPb (P4/mmm) -0.594, +3480
CaPb (Cmcm) -0.590, +3485
CaPb (P4/mmm) -0.580, +3495
Ca9Pb3O2 (P-3m1) -1.341, +3539
Ca6Pb5 (Immm) -0.574, +3754
Ca5Pb4 (Pnma) -0.624, +3760
Ca6Pb2O (Fm-3m) -1.132, +3878
Ca5Pb3 (P63/mcm) -0.629, +4142
Ca5Pb3 (P63mc) -0.628, +4142
Ca5Pb3 (I4/mcm) -0.628, +4143
Ca2Pb (Pnma) -0.644, +4359
Ca2Pb (Fm-3m) -0.626, +4376
Ca5Pb2 (Cccm) -0.497, +4771
Ca3Pb (Pm-3m) -0.416, +5050
Ca3Pb (P63/mmc) -0.403, +5064
Ca (Fm-3m) 0.000, +6858
Ca (P63/mmc) 0.002, +6861
Ca (Im-3m) 0.017, +6875

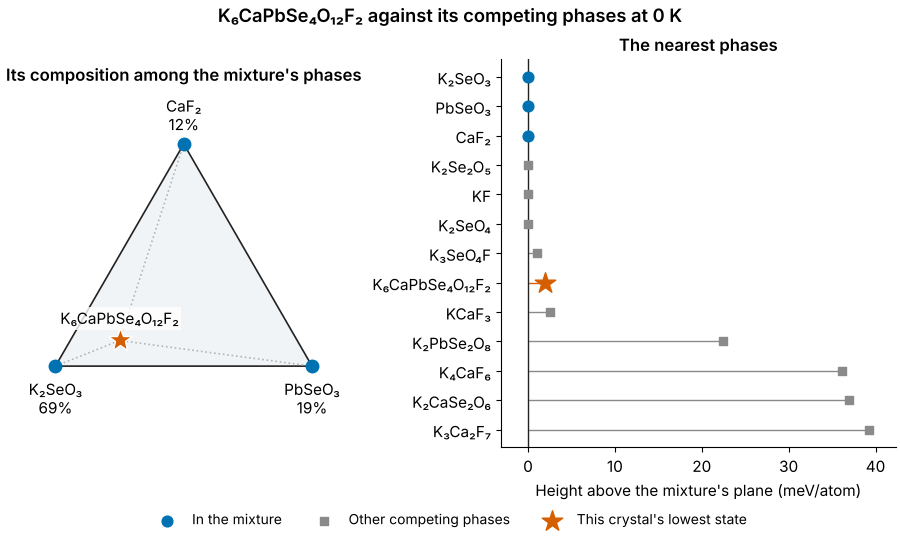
At 0 K the lowest state of K6CaPbSe4O12F2 lies 2.0 meV/atom above the lowest mixture of the competing phases that were tried, which by shares of the atoms is 69% K2SeO3, 19% PbSeO3 and 12% CaF2. On the right, the lowest form of each nearby phase is set against a plane through the mixture's energies. With fewer phases than elements that plane isn't unique, so the other phases' heights depend on its choice.

## The polymorphs against temperature

A polymorph is one ordered structure, or one framework with all its orderings, and states of nearly the same structure count as one. Its free energy is its static energy, with the free energy of its own orderings if it has any, plus harmonic vibrations, which for a framework are interpolated between those of up to three orderings. The symmetry copies of a framework's lowest ordering don't count as entropy in it, though some may remain where its symmetry wasn't found. Polymorphs don't mix: at each temperature the crystal takes the one of lowest free energy. The harmonic estimate flatters floppy frameworks, above all when hot, and knows nothing of melting. Orderings are worked out for only a few frameworks at most, so any other polymorph has no entropy of mixing, and its free energy is an upper bound.

In this potential, at 100, 200, 300, 450, 600, 750 and 900 K K6CaPbSe4O12F2 is within 5 meV/atom of CaF2, K2SeO3 and PbSeO3, which is taken as too close to call. The products are the lowest mixture of the competing phases at each temperature, as ordered harmonic solids or ideal gases at 1 bar. There are no liquids, so a temperature at which a gas appears is rough. They form no solid solutions, which flatters a hot crystal. Nothing here says how fast it would split. Among the products at 0 K, K2SeO3 came from a known structure with an element swapped. PbSeO3 had over 1% of imaginary modes in a small supercell, which were counted as real, so the products' free energy is rough.

